# Band edges against the vacuum: Sr3Sn2Mo7O28, polymorph F1

The nominal charges in Sr3Sn2Mo7O28 are Sr +2, Sn +4, Mo +6 and O -2.

## Set-up

The slabs are cut from F1-1, the ordering of polymorph F1 that stands for the most weight at 300 K, 83%. The slabs are those of the surface energies, with the same indices.

A crystal's levels have no zero of their own, so a slab ties them to the vacuum. A thin slab's own levels are moved by its faces and by confinement, so the crystal's edges are carried into it instead, by the potential at the cores of the atoms in its middle. The ionisation energy runs from the valence top to the vacuum, and the electron affinity from the conduction bottom. Both depend on the face, through its dipole.

## The crystal

In r²SCAN+rVV10 on a 3×4×3 mesh, VASP printed the potential at each atom's core, and the levels at the k-points of the two edges:

```
 average (electrostatic) potential at core
       1-119.0102       2-119.2763       3-119.2107       4-119.5152       5-118.9480
       6-119.1498       7-119.3657       8-119.5664       9-119.1860      10-119.6889
      11-119.4411      12-119.2987      13-118.9988      14-119.2959      15-119.1481
      16-118.9119      17-119.7905      18-119.5625      19-119.6982      20-119.0172
      21-119.3622      22-118.7137      23-119.0593      24-118.8079      25-119.5285
      26-119.4291      27-119.1152      28-119.2396      29 -59.1539      30 -59.0143
      31 -59.3411      32-110.5761      33-110.6044      34-110.4763      35-110.3022
      36-110.1326      37-110.5015      38-110.2537      39 -81.2710      40 -81.2257

 k-point     8 :       0.0000    0.0000    0.3333
  band No.  band energies     occupation 
    160       3.0439      2.00000
    161       3.1295      2.00000
    162       3.4118      2.00000
    163       6.2515      0.00000
    164       6.3488      0.00000
    165       6.5219      0.00000

 k-point    12 :       0.3333    0.2500    0.3333
  band No.  band energies     occupation 
    160       3.0823      2.00000
    161       3.1358      2.00000
    162       3.3000      2.00000
    163       6.2168      0.00000
    164       6.4724      0.00000
    165       6.6287      0.00000
```

The highest filled level is 3.412 eV and the lowest empty one 6.217, on the crystal's own zero. The band structure of this state, which has more k-points and is given with its DFT results, found its top 0.000 eV above the mesh's, so at 3.412 eV, and a gap of 2.805.

## The (001) face

The slab has 80 atoms in 2 repeats of the crystal, and as cut is 18.6 Å thick. No thicker one was run in DFT.

This is VASP's electrostatic energy of an electron, averaged over planes, on the slab's own zero. Each pair is a height above the slab's middle in Å and the energy in eV.

```
−16.48 6.360; −15.98 6.360; −15.48 6.360; −14.98 6.360; −14.48 6.361; −13.98 6.361; −13.48 6.362; −12.98 6.363; −12.48 6.364; −11.98 6.366; −11.48 6.368; −10.98 6.368; −10.48 6.356; −9.98 6.271; −9.48 5.733; −8.98 3.279; −8.48 −0.719; −7.98 −8.765; −7.48 −9.926; −6.98 −3.717; −6.48 0.439; −5.98 −0.661; −5.48 −1.008; −4.98 −8.503; −4.48 −10.049; −3.98 −8.782; −3.48 −4.577; −2.98 −0.578; −2.48 −2.750; −1.98 −5.083; −1.48 −11.100; −0.98 −8.040; −0.48 −2.192; 0.02 1.196; 0.52 2.974; 1.02 −0.799; 1.52 −10.188; 2.02 −11.404; 2.52 −4.378; 3.02 −0.967; 3.52 −1.003; 4.02 −2.828; 4.52 −10.028; 5.02 −11.104; 5.52 −9.586; 6.02 −4.966; 6.52 −1.889; 7.02 −4.125; 7.52 −5.888; 8.02 −10.427; 8.52 −9.313; 9.02 −2.893; 9.52 2.886; 10.02 5.142; 10.52 5.471; 11.02 5.522; 11.52 5.530; 12.02 5.532; 12.52 5.533; 13.02 5.534; 13.52 5.535; 14.02 5.535; 14.52 5.536; 15.02 5.536; 15.52 5.537; 16.02 5.537; 16.52 5.537
```

The vacuum level, read 1.5 Å from the cell's edge, is 6.360 eV below the slab and 5.536 above it. It changes by 0.001 eV over the next 0.7 Å inward.

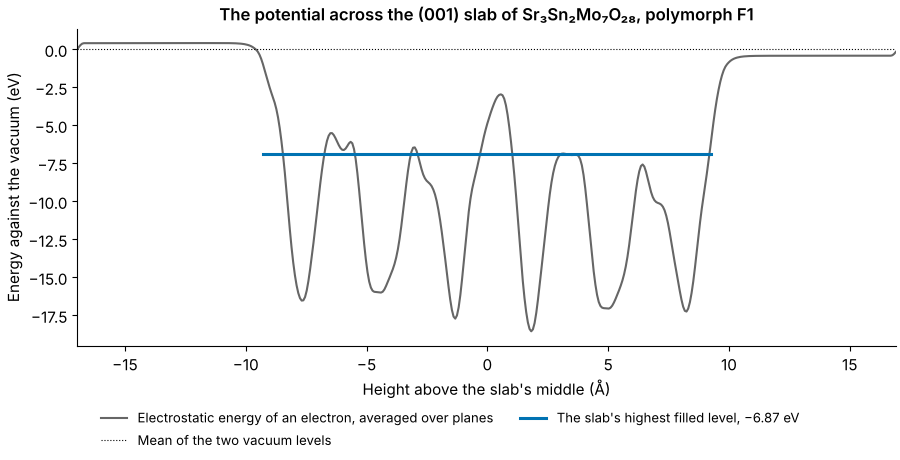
The potential across the (001) slab in r²SCAN+rVV10, with the slab's own highest filled level. The step at the cell's edge is the dipole correction.

VASP printed the potential at each atom's core, and the levels at the k-points of the slab's highest filled one and its lowest empty one:

```
 average (electrostatic) potential at core
       1-122.9974       2-122.9477       3-123.1047       4-123.1850       5-122.8233
       6-122.9909       7-123.2965       8-123.1210       9-123.5969      10-123.6810
      11-122.9483      12-124.0777      13-124.0872      14-123.5086      15-123.6570
      16-123.7579      17-123.7425      18-123.1122      19-123.3100      20-123.3620
      21-123.3587      22-123.4214      23-123.7998      24-123.5212      25-123.7159
      26-123.8911      27-123.7156      28-123.8680      29-124.5371      30-123.8243
      31-124.5225      32-124.1872      33-124.4910      34-124.0665      35-124.5409
      36-124.0782      37-124.6180      38-124.6595      39-124.1677      40-125.1448
      41-125.0297      42-124.4328      43-124.7117      44-124.7993      45-124.7536
      46-123.9536      47-124.3448      48-124.3418      49-124.2335      50-124.3099
      51-124.3839      52-124.2641      53-124.5018      54-124.4134      55-124.2977
      56-124.6385      57 -63.7963      58 -63.4320      59 -63.6299      60 -64.3233
      61 -64.0013      62 -64.8019      63-113.8483      64-114.1560      65-114.8877
      66-114.8597      67-114.7775      68-114.9960      69-114.7315      70-115.2632
      71-115.1799      72-115.7955      73-115.8724      74-115.8496      75-115.4188
      76-115.5160      77 -85.3431      78 -85.7530      79 -86.4767      80 -86.7612

 k-point     1 :       0.0000    0.0000    0.0000
  band No.  band energies     occupation 
    322      -1.1926      2.00000
    323      -1.1330      2.00000
    324      -0.9175      2.00000
    325       0.8921      0.00000
    326       1.0086      0.00000
    327       1.1637      0.00000
```

The potential at each atom's core, in eV, is compared with that at the same site of the crystal. The atoms marked as inner give the shift between the two zeros, and the others show how far the face's influence reaches.

| Atom | Height (Å) | In the slab | In the crystal | Shift | Inner |
| --- | --- | --- | --- | --- | --- |
| O 1 | −8.92 | −122.997 | −119.689 | −3.308 |  |
| O 2 | −8.25 | −122.948 | −118.808 | −4.140 |  |
| O 5 | −8.18 | −122.823 | −119.515 | −3.308 |  |
| O 4 | −7.82 | −123.185 | −119.148 | −4.037 |  |
| O 3 | −7.80 | −123.105 | −119.562 | −3.542 |  |
| Mo 63 | −7.77 | −113.848 | −110.302 | −3.546 |  |
| Sr 58 | −7.62 | −63.432 | −59.014 | −4.418 |  |
| Sr 57 | −7.47 | −63.796 | −59.341 | −4.455 |  |
| O 6 | −7.43 | −122.991 | −119.010 | −3.981 |  |
| Mo 64 | −7.14 | −114.156 | −110.133 | −4.023 |  |
| O 7 | −6.19 | −123.296 | −119.429 | −3.867 |  |
| O 8 | −6.06 | −123.121 | −118.912 | −4.209 |  |
| O 9 | −5.87 | −123.597 | −119.299 | −4.298 |  |
| O 10 | −5.64 | −123.681 | −119.276 | −4.405 |  |
| O 11 | −5.15 | −122.948 | −118.948 | −4.000 |  |
| O 12 | −5.06 | −124.078 | −119.790 | −4.287 |  |
| O 13 | −5.04 | −124.087 | −119.698 | −4.389 |  |
| O 14 | −4.94 | −123.509 | −119.211 | −4.298 |  |
| Mo 65 | −4.41 | −114.888 | −110.501 | −4.386 |  |
| Mo 66 | −4.40 | −114.860 | −110.576 | −4.284 |  |
| Sn 77 | −4.38 | −85.343 | −81.226 | −4.117 |  |
| Mo 67 | −4.26 | −114.778 | −110.604 | −4.173 |  |
| O 15 | −3.75 | −123.657 | −119.528 | −4.129 |  |
| O 16 | −3.61 | −123.758 | −119.566 | −4.192 | yes |
| O 17 | −3.56 | −123.743 | −119.441 | −4.301 | yes |
| O 18 | −3.39 | −123.112 | −118.714 | −4.398 | yes |
| O 19 | −2.93 | −123.310 | −119.150 | −4.160 | yes |
| O 20 | −2.74 | −123.362 | −119.115 | −4.247 | yes |
| O 21 | −2.53 | −123.359 | −119.017 | −4.341 | yes |
| O 22 | −2.45 | −123.421 | −118.999 | −4.423 | yes |
| Sn 78 | −1.71 | −85.753 | −81.271 | −4.482 | yes |
| Mo 68 | −1.54 | −114.996 | −110.476 | −4.520 | yes |
| Mo 69 | −1.52 | −114.731 | −110.254 | −4.478 | yes |
| O 23 | −1.28 | −123.800 | −119.296 | −4.504 | yes |
| O 24 | −1.19 | −123.521 | −119.059 | −4.462 | yes |
| Sr 59 | −1.16 | −63.630 | −59.154 | −4.476 | yes |
| O 25 | −1.13 | −123.716 | −119.240 | −4.476 | yes |
| O 26 | −0.62 | −123.891 | −119.362 | −4.529 | yes |
| O 27 | −0.46 | −123.716 | −119.186 | −4.530 | yes |
| O 28 | −0.19 | −123.868 | −119.366 | −4.502 | yes |
| O 29 | 0.19 | −124.537 | −119.689 | −4.848 | yes |
| O 30 | 1.25 | −123.824 | −118.808 | −5.016 | yes |
| O 31 | 1.62 | −124.522 | −119.562 | −4.960 | yes |
| O 32 | 1.71 | −124.187 | −119.148 | −5.039 | yes |
| Mo 70 | 1.73 | −115.263 | −110.302 | −4.961 | yes |
| O 33 | 1.75 | −124.491 | −119.515 | −4.976 | yes |
| Sr 60 | 1.84 | −64.323 | −59.341 | −4.982 | yes |
| Sr 61 | 1.87 | −64.001 | −59.014 | −4.987 | yes |
| O 34 | 2.11 | −124.067 | −119.010 | −5.056 | yes |
| Mo 71 | 2.39 | −115.180 | −110.133 | −5.047 | yes |
| O 35 | 3.13 | −124.541 | −119.429 | −5.112 | yes |
| O 36 | 3.40 | −124.078 | −118.912 | −5.166 | yes |
| O 37 | 3.62 | −124.618 | −119.299 | −5.319 | yes |
| O 38 | 3.88 | −124.659 | −119.276 | −5.383 |  |
| O 40 | 4.33 | −125.145 | −119.790 | −5.354 |  |
| O 39 | 4.34 | −124.168 | −118.948 | −5.220 |  |
| O 41 | 4.43 | −125.030 | −119.698 | −5.332 |  |
| O 42 | 4.54 | −124.433 | −119.211 | −5.222 |  |
| Mo 73 | 5.03 | −115.872 | −110.576 | −5.296 |  |
| Mo 72 | 5.05 | −115.796 | −110.501 | −5.294 |  |
| Sn 79 | 5.07 | −86.477 | −81.226 | −5.251 |  |
| Mo 74 | 5.21 | −115.850 | −110.604 | −5.245 |  |
| O 43 | 5.69 | −124.712 | −119.528 | −5.183 |  |
| O 45 | 5.83 | −124.754 | −119.441 | −5.312 |  |
| O 44 | 5.91 | −124.799 | −119.566 | −5.233 |  |
| O 46 | 6.08 | −123.954 | −118.714 | −5.240 |  |
| O 47 | 6.52 | −124.345 | −119.150 | −5.195 |  |
| O 48 | 6.72 | −124.342 | −119.115 | −5.227 |  |
| O 49 | 6.96 | −124.234 | −119.017 | −5.216 |  |
| O 50 | 6.98 | −124.310 | −118.999 | −5.311 |  |
| Sn 80 | 7.57 | −86.761 | −81.271 | −5.490 |  |
| Mo 75 | 7.98 | −115.419 | −110.476 | −4.943 |  |
| Mo 76 | 8.01 | −115.516 | −110.254 | −5.262 |  |
| Sr 62 | 8.30 | −64.802 | −59.154 | −5.648 |  |
| O 51 | 8.32 | −124.384 | −119.296 | −5.088 |  |
| O 53 | 8.37 | −124.502 | −119.240 | −5.262 |  |
| O 52 | 8.49 | −124.264 | −119.059 | −5.205 |  |
| O 54 | 8.85 | −124.413 | −119.362 | −5.051 |  |
| O 55 | 8.99 | −124.298 | −119.186 | −5.112 |  |
| O 56 | 9.24 | −124.638 | −119.366 | −5.273 |  |

The 30 inner atoms' mean shift is −4.683 eV, with a scatter of 0.079 about a slope that, if it went on, would drop 1.36 eV from the middle to a side.

No band edges are taken from this face, since its two sides differ, and its middle holds a field of about 0.1 V/Å, in a slab 19 Å thick. Its own highest filled level lies 7.28 and 6.45 eV under the vacuum below and above.

## The (100) face

The slab has 80 atoms in 2 repeats of the crystal, and as cut is 15.0 Å thick. No thicker one was run in DFT.

This is VASP's electrostatic energy of an electron, averaged over planes, on the slab's own zero. Each pair is a height above the slab's middle in Å and the energy in eV.

```
−14.71 5.583; −14.21 5.583; −13.71 5.583; −13.21 5.583; −12.71 5.582; −12.21 5.582; −11.71 5.582; −11.21 5.581; −10.71 5.581; −10.21 5.580; −9.71 5.577; −9.21 5.563; −8.71 5.473; −8.21 4.878; −7.71 2.028; −7.21 1.102; −6.71 −5.571; −6.21 −9.288; −5.71 −7.571; −5.21 −7.199; −4.71 −6.132; −4.21 −3.597; −3.71 −3.477; −3.21 −5.398; −2.71 −6.381; −2.21 −9.683; −1.71 −9.842; −1.21 −4.584; −0.71 −0.965; −0.21 −2.283; 0.29 −4.677; 0.79 −7.476; 1.29 −8.725; 1.79 −6.777; 2.29 −5.773; 2.79 −4.540; 3.29 −3.925; 3.79 −3.523; 4.29 −5.396; 4.79 −6.403; 5.29 −9.604; 5.79 −9.518; 6.29 −2.128; 6.79 0.924; 7.29 2.424; 7.79 3.540; 8.29 4.729; 8.79 4.905; 9.29 4.932; 9.79 4.937; 10.29 4.939; 10.79 4.940; 11.29 4.940; 11.79 4.941; 12.29 4.941; 12.79 4.941; 13.29 4.942; 13.79 4.942; 14.29 4.942; 14.79 4.942
```

The vacuum level, read 1.5 Å from the cell's edge, is 5.583 eV below the slab and 4.942 above it. It changes by 0.000 eV over the next 0.7 Å inward.

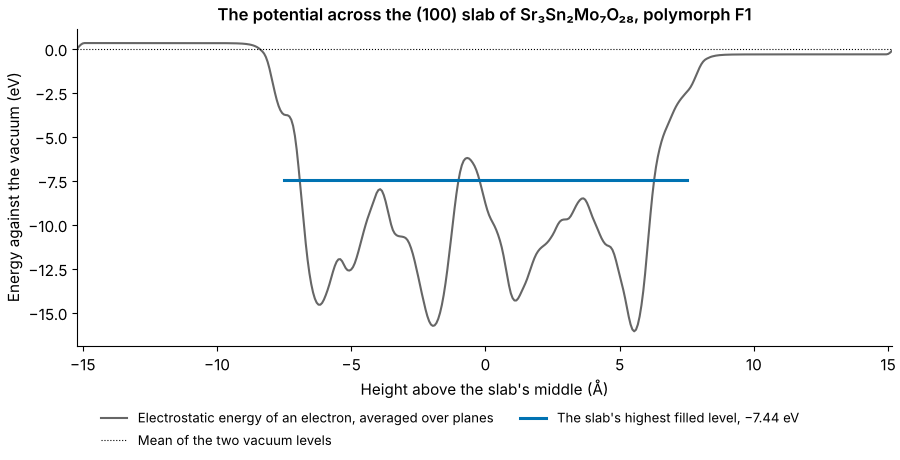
The potential across the (100) slab in r²SCAN+rVV10, with the slab's own highest filled level. The step at the cell's edge is the dipole correction.

VASP printed the potential at each atom's core, and the levels at the k-points of the slab's highest filled one and its lowest empty one:

```
 average (electrostatic) potential at core
       1-124.8800       2-124.8940       3-124.9514       4-124.9936       5-124.5808
       6-125.2752       7-124.1085       8-124.7572       9-124.9298      10-125.3821
      11-124.0976      12-124.6125      13-123.8118      14-124.9167      15-125.0233
      16-125.1124      17-124.2790      18-125.1449      19-124.7221      20-124.8485
      21-125.5108      22-125.2741      23-124.9550      24-125.1396      25-125.2100
      26-124.8283      27-125.5233      28-125.1593      29-125.0624      30-124.7554
      31-125.3060      32-124.6499      33-124.5721      34-125.1468      35-124.5974
      36-125.2024      37-124.7476      38-124.9117      39-124.6477      40-124.9550
      41-124.8539      42-124.8249      43-124.7880      44-124.7874      45-124.8218
      46-124.2779      47-124.7036      48-124.5669      49-125.1603      50-125.0299
      51-124.4425      52-124.9763      53-125.0090      54-124.1990      55-124.8558
      56-125.0292      57 -65.6107      58 -65.2758      59 -65.0277      60 -64.8390
      61 -64.7237      62 -66.0015      63-115.7757      64-115.8137      65-115.8180
      66-115.5185      67-116.1838      68-116.4410      69-116.0509      70-115.9344
      71-116.1915      72-115.9842      73-115.9536      74-116.0258      75-115.5874
      76-115.7417      77 -87.0184      78 -86.8038      79 -86.7480      80 -87.0286

 k-point     3 :       0.0000    0.5000    0.0000
  band No.  band energies     occupation 
    322      -2.2859      2.00000
    323      -2.2797      2.00000
    324      -2.1768      2.00000
    325       0.5115      0.00000
    326       0.8123      0.00000
    327       0.8365      0.00000
```

The potential at each atom's core, in eV, is compared with that at the same site of the crystal. The atoms marked as inner give the shift between the two zeros, and the others show how far the face's influence reaches.

| Atom | Height (Å) | In the slab | In the crystal | Shift | Inner |
| --- | --- | --- | --- | --- | --- |
| O 1 | −7.63 | −124.880 | −119.528 | −5.352 |  |
| O 2 | −7.62 | −124.894 | −119.366 | −5.528 |  |
| O 3 | −6.76 | −124.951 | −119.059 | −5.892 |  |
| O 4 | −6.55 | −124.994 | −119.115 | −5.878 |  |
| O 5 | −6.51 | −124.581 | −118.912 | −5.669 |  |
| Mo 63 | −6.42 | −115.776 | −110.254 | −5.522 |  |
| Sr 57 | −6.32 | −65.611 | −59.154 | −6.457 |  |
| O 6 | −6.19 | −125.275 | −119.566 | −5.709 |  |
| Mo 64 | −6.15 | −115.814 | −110.604 | −5.209 |  |
| O 7 | −5.94 | −124.109 | −118.808 | −5.301 |  |
| O 8 | −5.90 | −124.757 | −119.790 | −4.967 |  |
| O 9 | −5.42 | −124.930 | −119.299 | −5.631 |  |
| Mo 65 | −5.31 | −115.818 | −110.576 | −5.242 |  |
| O 11 | −4.99 | −124.098 | −119.150 | −4.948 |  |
| O 10 | −4.88 | −125.382 | −119.240 | −6.142 |  |
| Mo 66 | −4.85 | −115.519 | −110.133 | −5.386 |  |
| Sr 58 | −4.78 | −65.276 | −59.014 | −6.262 |  |
| O 12 | −4.48 | −124.612 | −119.148 | −5.464 |  |
| O 14 | −4.20 | −124.917 | −119.186 | −5.731 |  |
| O 13 | −4.17 | −123.812 | −118.948 | −4.864 |  |
| O 15 | −3.79 | −125.023 | −119.441 | −5.582 |  |
| O 16 | −3.51 | −125.112 | −119.296 | −5.816 |  |
| O 17 | −3.46 | −124.279 | −119.010 | −5.269 |  |
| O 18 | −3.32 | −125.145 | −119.276 | −5.869 |  |
| Sn 77 | −3.04 | −87.018 | −81.271 | −5.747 |  |
| Mo 67 | −2.98 | −116.184 | −110.476 | −5.708 |  |
| O 19 | −2.74 | −124.722 | −118.999 | −5.723 |  |
| O 20 | −2.29 | −124.849 | −118.714 | −6.135 | yes |
| Sn 78 | −2.24 | −86.804 | −81.226 | −5.578 | yes |
| O 21 | −2.18 | −125.511 | −119.689 | −5.822 | yes |
| O 22 | −2.06 | −125.274 | −119.515 | −5.759 | yes |
| Mo 68 | −1.98 | −116.441 | −110.501 | −5.940 | yes |
| O 23 | −1.92 | −124.955 | −119.211 | −5.744 | yes |
| O 24 | −1.71 | −125.140 | −119.429 | −5.710 | yes |
| O 25 | −1.50 | −125.210 | −119.362 | −5.848 | yes |
| Mo 69 | −1.47 | −116.051 | −110.302 | −5.749 | yes |
| O 26 | −1.43 | −124.828 | −119.017 | −5.811 | yes |
| Sr 59 | −1.05 | −65.028 | −59.341 | −5.687 | yes |
| O 27 | −0.48 | −125.523 | −119.698 | −5.825 | yes |
| O 28 | −0.22 | −125.159 | −119.528 | −5.631 | yes |
| O 29 | 0.05 | −125.062 | −119.366 | −5.697 | yes |
| O 30 | 0.21 | −124.755 | −119.059 | −5.696 | yes |
| O 31 | 0.22 | −125.306 | −119.562 | −5.743 | yes |
| Mo 70 | 0.57 | −115.934 | −110.254 | −5.681 | yes |
| O 32 | 0.81 | −124.650 | −119.115 | −5.535 | yes |
| O 33 | 0.85 | −124.572 | −118.912 | −5.660 | yes |
| Sr 60 | 0.92 | −64.839 | −59.154 | −5.685 | yes |
| O 34 | 1.11 | −125.147 | −119.566 | −5.580 | yes |
| O 35 | 1.25 | −124.597 | −118.808 | −5.789 | yes |
| Mo 71 | 1.32 | −116.192 | −110.604 | −5.587 | yes |
| Mo 72 | 1.61 | −115.984 | −110.576 | −5.408 | yes |
| O 36 | 1.62 | −125.202 | −119.790 | −5.412 | yes |
| O 37 | 1.88 | −124.748 | −119.299 | −5.449 | yes |
| O 38 | 2.37 | −124.912 | −119.240 | −5.672 | yes |
| O 39 | 2.41 | −124.648 | −119.150 | −5.498 | yes |
| Mo 73 | 2.46 | −115.954 | −110.133 | −5.821 | yes |
| Sr 61 | 2.64 | −64.724 | −59.014 | −5.709 | yes |
| O 40 | 2.88 | −124.955 | −119.148 | −5.807 |  |
| O 41 | 3.10 | −124.854 | −118.948 | −5.906 |  |
| O 42 | 3.25 | −124.825 | −119.186 | −5.639 |  |
| O 43 | 3.26 | −124.788 | −119.441 | −5.347 |  |
| O 44 | 3.60 | −124.787 | −119.296 | −5.492 |  |
| O 45 | 3.84 | −124.822 | −119.010 | −5.812 |  |
| Sn 79 | 4.19 | −86.748 | −81.271 | −5.477 |  |
| O 46 | 4.24 | −124.278 | −119.276 | −5.002 |  |
| Mo 74 | 4.34 | −116.026 | −110.476 | −5.550 |  |
| O 47 | 4.65 | −124.704 | −118.999 | −5.705 |  |
| Sn 80 | 4.96 | −87.029 | −81.226 | −5.803 |  |
| O 48 | 5.18 | −124.567 | −118.714 | −5.853 |  |
| O 49 | 5.18 | −125.160 | −119.689 | −5.471 |  |
| O 50 | 5.28 | −125.030 | −119.515 | −5.515 |  |
| Mo 75 | 5.49 | −115.587 | −110.501 | −5.086 |  |
| O 51 | 5.64 | −124.442 | −119.211 | −5.232 |  |
| O 52 | 5.69 | −124.976 | −119.429 | −5.547 |  |
| O 54 | 5.76 | −124.199 | −119.017 | −5.182 |  |
| O 53 | 5.79 | −125.009 | −119.362 | −5.647 |  |
| Mo 76 | 5.89 | −115.742 | −110.302 | −5.439 |  |
| Sr 62 | 6.15 | −66.001 | −59.341 | −6.660 |  |
| O 55 | 6.94 | −124.856 | −119.698 | −5.158 |  |
| O 56 | 7.56 | −125.029 | −119.562 | −5.467 |  |

The 30 inner atoms' mean shift is −5.695 eV, with a scatter of 0.125 about a slope that, if it went on, would drop 0.40 eV from the middle to a side.

No band edges are taken from this face, since its two sides differ, and its middle holds a field of about 0.05 V/Å, in a slab 15 Å thick. Its own highest filled level lies 7.76 and 7.12 eV under the vacuum below and above.

## The (0 1 −1) face

The slab has 80 atoms in 2 repeats of the crystal, and as cut is 14.1 Å thick. No thicker one was run in DFT.

This is VASP's electrostatic energy of an electron, averaged over planes, on the slab's own zero. Each pair is a height above the slab's middle in Å and the energy in eV.

```
−14.26 5.924; −13.76 5.924; −13.26 5.924; −12.76 5.924; −12.26 5.925; −11.76 5.925; −11.26 5.925; −10.76 5.925; −10.26 5.924; −9.76 5.923; −9.26 5.922; −8.76 5.917; −8.26 5.900; −7.76 5.793; −7.26 5.056; −6.76 1.617; −6.26 −0.791; −5.76 −6.985; −5.26 −14.864; −4.76 −10.905; −4.26 −4.103; −3.76 −1.726; −3.26 0.059; −2.76 −1.385; −2.26 −7.041; −1.76 −16.691; −1.26 −10.720; −0.76 −1.666; −0.26 −1.137; 0.24 −1.171; 0.74 −2.892; 1.24 −10.378; 1.74 −17.168; 2.24 −7.737; 2.74 −3.093; 3.24 −2.119; 3.74 −0.952; 4.24 −2.821; 4.74 −8.955; 5.24 −14.890; 5.74 −10.339; 6.24 −1.982; 6.74 1.055; 7.24 2.330; 7.74 4.239; 8.24 4.594; 8.74 4.647; 9.24 4.654; 9.74 4.655; 10.24 4.655; 10.74 4.654; 11.24 4.654; 11.74 4.653; 12.24 4.653; 12.74 4.652; 13.24 4.652; 13.74 4.652; 14.24 4.652
```

The vacuum level, read 1.5 Å from the cell's edge, is 5.924 eV below the slab and 4.652 above it. It changes by 0.000 eV over the next 0.7 Å inward.

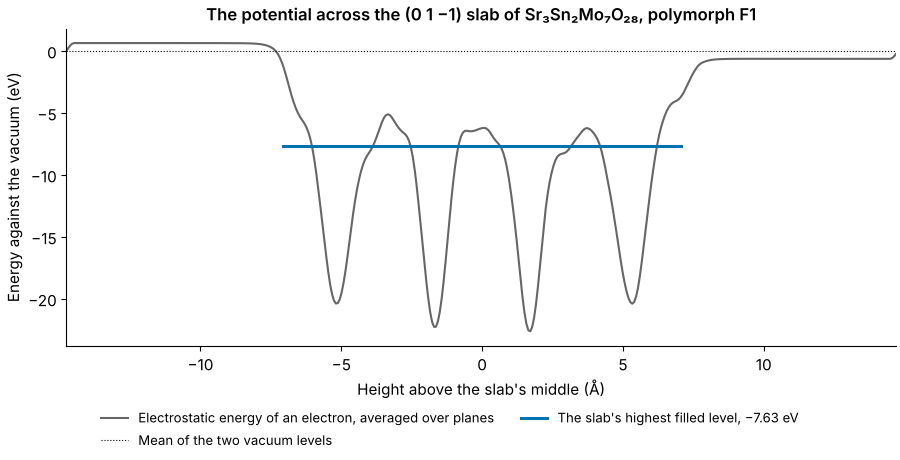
The potential across the (0 1 −1) slab in r²SCAN+rVV10, with the slab's own highest filled level. The step at the cell's edge is the dipole correction.

VASP printed the potential at each atom's core, and the levels at the k-points of the slab's highest filled one and its lowest empty one:

```
 average (electrostatic) potential at core
       1-124.3944       2-124.8199       3-125.2519       4-124.6977       5-124.7826
       6-125.2255       7-125.4005       8-125.6250       9-124.2568      10-124.9036
      11-125.1192      12-124.3677      13-124.3154      14-124.7375      15-125.2562
      16-125.6740      17-125.2840      18-125.1888      19-124.8943      20-124.6022
      21-125.3678      22-124.8017      23-125.3452      24-124.9269      25-124.7273
      26-124.8562      27-125.6109      28-125.3569      29-125.6865      30-125.1164
      31-126.1314      32-125.5390      33-125.8606      34-125.7724      35-125.3735
      36-126.2356      37-125.8797      38-125.4794      39-125.8811      40-125.8192
      41-125.3203      42-125.5063      43-126.3083      44-125.7945      45-125.2027
      46-124.6669      47-125.3103      48-125.1114      49-125.0762      50-125.5499
      51-126.0940      52-125.8486      53-125.6197      54-124.8061      55-125.1294
      56-125.5541      57 -65.2549      58 -65.1233      59 -65.2656      60 -65.4897
      61 -65.9852      62 -66.2614      63-115.0983      64-115.9865      65-115.5298
      66-116.2637      67-116.2681      68-116.4768      69-116.0305      70-116.5905
      71-116.9158      72-116.5903      73-116.9967      74-117.0632      75-115.9753
      76-116.3260      77 -87.2696      78 -87.2959      79 -87.3534      80 -87.7065

 k-point     4 :       0.3333    0.5000    0.0000
  band No.  band energies     occupation 
    322      -2.6292      2.00000
    323      -2.6065      2.00000
    324      -2.3454      2.00000
    325      -0.1458      0.00000
    326       0.0560      0.00000
    327       0.1626      0.00000

 k-point     3 :       0.0000    0.5000    0.0000
  band No.  band energies     occupation 
    322      -2.6267      2.00000
    323      -2.5952      2.00000
    324      -2.3505      2.00000
    325      -0.1741      0.00000
    326       0.0067      0.00000
    327       0.0972      0.00000
```

The potential at each atom's core, in eV, is compared with that at the same site of the crystal. The atoms marked as inner give the shift between the two zeros, and the others show how far the face's influence reaches.

| Atom | Height (Å) | In the slab | In the crystal | Shift | Inner |
| --- | --- | --- | --- | --- | --- |
| O 1 | −6.77 | −124.394 | −119.429 | −4.965 |  |
| O 2 | −6.58 | −124.820 | −119.366 | −5.454 |  |
| O 3 | −6.46 | −125.252 | −119.790 | −5.461 |  |
| O 4 | −6.11 | −124.698 | −119.115 | −5.582 |  |
| O 6 | −5.73 | −125.225 | −119.276 | −5.949 |  |
| O 5 | −5.49 | −124.783 | −119.689 | −5.094 |  |
| O 7 | −5.44 | −125.400 | −119.017 | −6.383 |  |
| Mo 65 | −5.34 | −115.530 | −110.254 | −5.276 |  |
| Mo 63 | −5.31 | −115.098 | −110.302 | −4.796 |  |
| Mo 64 | −5.23 | −115.987 | −110.576 | −5.410 |  |
| O 10 | −5.22 | −124.904 | −119.240 | −5.664 |  |
| O 8 | −5.07 | −125.625 | −119.698 | −5.927 |  |
| O 11 | −5.07 | −125.119 | −119.441 | −5.678 |  |
| Mo 66 | −4.91 | −116.264 | −110.501 | −5.762 |  |
| Sn 77 | −4.90 | −87.270 | −81.271 | −5.999 |  |
| O 9 | −4.72 | −124.257 | −119.562 | −4.694 |  |
| Sr 57 | −4.50 | −65.255 | −59.014 | −6.241 |  |
| O 12 | −4.12 | −124.368 | −119.515 | −4.853 |  |
| O 13 | −3.86 | −124.315 | −119.059 | −5.256 |  |
| O 14 | −3.78 | −124.737 | −119.299 | −5.439 |  |
| O 15 | −3.57 | −125.256 | −119.566 | −5.690 |  |
| O 16 | −3.11 | −125.674 | −119.211 | −6.463 |  |
| O 17 | −2.91 | −125.284 | −118.999 | −6.285 |  |
| O 18 | −2.89 | −125.189 | −119.186 | −6.003 |  |
| O 19 | −2.09 | −124.894 | −119.010 | −5.884 | yes |
| O 20 | −1.96 | −124.602 | −118.808 | −5.794 | yes |
| Sr 58 | −1.83 | −65.123 | −59.341 | −5.782 | yes |
| O 21 | −1.82 | −125.368 | −119.362 | −6.006 | yes |
| Mo 67 | −1.82 | −116.268 | −110.604 | −5.664 | yes |
| O 22 | −1.64 | −124.802 | −118.948 | −5.854 | yes |
| Sn 78 | −1.64 | −87.296 | −81.226 | −6.070 | yes |
| Mo 68 | −1.63 | −116.477 | −110.476 | −6.001 | yes |
| Sr 59 | −1.58 | −65.266 | −59.154 | −6.112 | yes |
| O 23 | −1.56 | −125.345 | −119.528 | −5.817 | yes |
| O 24 | −1.52 | −124.927 | −119.150 | −5.777 | yes |
| O 25 | −1.48 | −124.727 | −118.912 | −5.815 | yes |
| Mo 69 | −1.46 | −116.031 | −110.133 | −5.898 | yes |
| O 26 | −0.37 | −124.856 | −118.714 | −6.142 | yes |
| O 27 | −0.26 | −125.611 | −119.429 | −6.182 | yes |
| O 28 | −0.26 | −125.357 | −119.296 | −6.061 | yes |
| O 29 | 0.24 | −125.686 | −119.366 | −6.321 | yes |
| O 30 | 0.26 | −125.116 | −119.148 | −5.968 | yes |
| O 31 | 0.47 | −126.131 | −119.790 | −6.341 | yes |
| O 32 | 0.71 | −125.539 | −119.115 | −6.424 | yes |
| O 33 | 1.20 | −125.861 | −119.689 | −6.172 | yes |
| Mo 70 | 1.35 | −116.591 | −110.302 | −6.288 | yes |
| O 34 | 1.45 | −125.772 | −119.276 | −6.496 | yes |
| O 35 | 1.66 | −125.374 | −119.017 | −6.356 | yes |
| Mo 71 | 1.66 | −116.916 | −110.576 | −6.340 | yes |
| Mo 72 | 1.66 | −116.590 | −110.254 | −6.337 | yes |
| O 36 | 1.74 | −126.236 | −119.698 | −6.537 | yes |
| O 37 | 1.77 | −125.880 | −119.562 | −6.317 | yes |
| O 38 | 1.77 | −125.479 | −119.240 | −6.240 | yes |
| Mo 73 | 1.79 | −116.997 | −110.501 | −6.495 | yes |
| Sn 79 | 1.79 | −87.353 | −81.271 | −6.082 | yes |
| O 39 | 1.80 | −125.881 | −119.441 | −6.440 | yes |
| Sr 60 | 2.43 | −65.490 | −59.014 | −6.475 | yes |
| O 40 | 2.75 | −125.819 | −119.515 | −6.304 |  |
| O 41 | 3.06 | −125.320 | −119.059 | −6.261 |  |
| O 42 | 3.14 | −125.506 | −119.299 | −6.208 |  |
| O 43 | 3.26 | −126.308 | −119.566 | −6.742 |  |
| O 44 | 3.65 | −125.794 | −119.211 | −6.584 |  |
| O 45 | 3.73 | −125.203 | −118.999 | −6.204 |  |
| O 46 | 4.22 | −124.667 | −119.186 | −5.481 |  |
| O 47 | 4.75 | −125.310 | −119.010 | −6.300 |  |
| Sr 61 | 4.80 | −65.985 | −59.341 | −6.644 |  |
| Sn 80 | 4.90 | −87.707 | −81.226 | −6.481 |  |
| Mo 74 | 5.03 | −117.063 | −110.604 | −6.459 |  |
| O 48 | 5.12 | −125.111 | −118.808 | −6.303 |  |
| O 50 | 5.20 | −125.550 | −118.948 | −6.602 |  |
| Sr 62 | 5.35 | −66.261 | −59.154 | −7.107 |  |
| O 51 | 5.42 | −126.094 | −119.528 | −6.566 |  |
| O 49 | 5.45 | −125.076 | −119.362 | −5.714 |  |
| Mo 76 | 5.52 | −116.326 | −110.133 | −6.193 |  |
| Mo 75 | 5.54 | −115.975 | −110.476 | −5.499 |  |
| O 53 | 5.66 | −125.620 | −118.912 | −6.708 |  |
| O 52 | 5.70 | −125.849 | −119.150 | −6.699 |  |
| O 54 | 6.26 | −124.806 | −118.714 | −6.092 |  |
| O 55 | 6.85 | −125.129 | −119.296 | −5.834 |  |
| O 56 | 7.17 | −125.554 | −119.148 | −6.406 |  |

The 33 inner atoms' mean shift is −6.136 eV, with a scatter of 0.127 about a slope that, if it went on, would drop 0.99 eV from the middle to a side.

No band edges are taken from this face, since its two sides differ, and its middle holds a field of about 0.1 V/Å, in a slab 14 Å thick. Its own highest filled level lies 8.27 and 7.00 eV under the vacuum below and above.

## Limits

The faces are clean and in vacuum. Water, adsorbates or another termination add dipoles, which would move these levels. Spin–orbit coupling is left out, and would move an edge that lies on a heavy element. (001) gives no band edges, since its two sides differ, and its middle holds a field of about 0.1 V/Å, in a slab 19 Å thick. (100) gives no band edges, since its two sides differ, and its middle holds a field of about 0.05 V/Å, in a slab 15 Å thick. (0 1 −1) gives no band edges, since its two sides differ, and its middle holds a field of about 0.1 V/Å, in a slab 14 Å thick.
